# The melt: density, structure, diffusion, conductivity and viscosity: Yb5Tl3F24, polymorph F1

The nominal charges in Yb5Tl3F24 are Yb +3, Tl +3 and F -1.

Classical molecular dynamics of the melt in a learned interatomic potential, with diffusion from mean squared displacements and viscosity from the Green–Kubo relation. A melt has no memory of a polymorph, so this holds for the composition. The box holds 256 atoms for 82 ps, so the melt cannot part into two liquids or lose a gas as a real one might, and diffusion in so small a box is somewhat too slow. The nuclei are classical, and the potential has no explicit electrons.

A box of 256 atoms was melted at 1840 K and drawn out into a cube. Copies were run at 1.05, 1.2 and 1.35 times 1230 K, from which a slab of polymorph F1 showed signs of melting beside its melt in the runs on the crystal. The melting point may lie well below that. Each settled for 12 ps and was measured for 20 ps at zero pressure, and then ran for 50 ps at its mean volume with a weak thermostat. The time step was 2 fs.

A run is left out if it swelled to over 2.5 times the volume of the crystal at rest, as when something boils off, or if its volume drifted steadily by over 6% from the first three tenths of the measured stretch to the last three. So is any run hotter than one that swelled.

| T (K) | Volume over the crystal's | Drift (%) | Kept |
| --- | --- | --- | --- |
| 1290 | 1.34 ± 0.02 | 1.5 | yes |
| 1480 | 1.39 ± 0.02 | -2.2 | yes |
| 1660 | 1.42 ± 0.03 | 1.1 | yes |

## Density and heat capacity

The enthalpy is measured from the crystal at rest, whose volume is 11.73 Å³ per atom. Errors are from five blocks, and are doubled, since a melt's blocks are correlated. The density is 1.66054 × 60.449/V, where 60.449 is the mean atomic mass.

| T set (K) | T found (K) | Enthalpy (meV/atom) | V (Å³/atom) | Density (g/cm³) |
| --- | --- | --- | --- | --- |
| 1290 | 1253 | 455.6 ± 8.6 | 15.66 ± 0.26 | 6.408 ± 0.106 |
| 1480 | 1474 | 532.2 ± 6.0 | 16.31 ± 0.18 | 6.155 ± 0.069 |
| 1660 | 1665 | 590.6 ± 16.0 | 16.72 ± 0.33 | 6.005 ± 0.117 |

A melt that is still settling, or boiling, shows a drift. These are successive tenths of each measured stretch, as the enthalpy and V.

| Tenth | 1290 K | 1480 K | 1660 K |
| --- | --- | --- | --- |
| 1 | 449.4, 15.59 | 528.1, 16.75 | 612.1, 16.71 |
| 2 | 468.0, 15.87 | 536.8, 16.54 | 619.4, 16.42 |
| 3 | 470.9, 15.66 | 536.5, 16.37 | 592.7, 16.27 |
| 4 | 435.7, 15.28 | 538.0, 16.01 | 583.5, 16.35 |
| 5 | 436.6, 15.02 | 526.5, 16.03 | 595.5, 17.25 |
| 6 | 446.4, 15.52 | 517.0, 16.27 | 596.9, 17.08 |
| 7 | 449.2, 15.88 | 535.8, 16.56 | 586.4, 17.12 |
| 8 | 463.3, 15.90 | 541.6, 16.19 | 586.6, 16.95 |
| 9 | 473.5, 15.99 | 530.4, 16.16 | 580.1, 16.71 |
| 10 | 462.9, 15.94 | 531.1, 16.22 | 552.5, 16.31 |

A straight line's slope is Σ (T − T̄) y / Σ (T − T̄)², with the temperatures found, and its error is from the points' errors or their scatter, whichever is larger. With y = ln V the expansion is 13.47/85022 = 158 ± 62 × 10⁻⁶/K, and with y the enthalpy the heat capacity is 27893/85022 = 0.3281 meV/K per atom, or 3.81 ± 0.50 k.

## Structure

g(r) is the density of one element's atoms at a distance r from another's, over their mean density. It was gathered in steps of 0.05 Å, and is printed in steps of 0.1 Å from the first that isn't empty.

At 1290 K:

| r (Å) | F–F | F–Yb | F–Tl | Yb–Yb | Yb–Tl | Tl–Tl |
| --- | --- | --- | --- | --- | --- | --- |
| 1.85 | 0 | 0.11 | 0.20 | 0 | 0 | 0 |
| 1.95 | 0 | 1.34 | 1.89 | 0 | 0 | 0 |
| 2.05 | 0.01 | 4.66 | 4.86 | 0 | 0 | 0 |
| 2.15 | 0.07 | 6.20 | 5.22 | 0 | 0 | 0 |
| 2.25 | 0.30 | 4.63 | 3.65 | 0 | 0 | 0 |
| 2.35 | 0.74 | 2.78 | 1.97 | 0 | 0 | 0 |
| 2.45 | 1.23 | 1.46 | 1.12 | 0 | 0 | 0 |
| 2.55 | 1.67 | 0.81 | 0.73 | 0 | 0 | 0 |
| 2.65 | 1.90 | 0.50 | 0.50 | 0 | 0 | 0 |
| 2.75 | 1.98 | 0.37 | 0.43 | 0 | 0 | 0 |
| 2.85 | 1.88 | 0.26 | 0.36 | 0 | 0 | 0 |
| 2.95 | 1.72 | 0.25 | 0.35 | 0 | 0 | 0 |
| 3.05 | 1.54 | 0.25 | 0.40 | 0.01 | 0.01 | 0.02 |
| 3.15 | 1.34 | 0.25 | 0.41 | 0.03 | 0.03 | 0.06 |
| 3.25 | 1.18 | 0.29 | 0.42 | 0.11 | 0.13 | 0.15 |
| 3.35 | 1.05 | 0.33 | 0.49 | 0.29 | 0.36 | 0.37 |
| 3.45 | 0.93 | 0.41 | 0.55 | 0.55 | 0.68 | 0.62 |
| 3.55 | 0.87 | 0.47 | 0.58 | 1.00 | 1.07 | 1.05 |
| 3.65 | 0.79 | 0.57 | 0.69 | 1.39 | 1.48 | 1.57 |
| 3.75 | 0.79 | 0.70 | 0.75 | 1.66 | 1.75 | 1.69 |
| 3.85 | 0.80 | 0.76 | 0.83 | 1.99 | 2.17 | 1.97 |
| 3.95 | 0.86 | 0.90 | 0.93 | 2.43 | 2.34 | 2.10 |
| 4.05 | 0.92 | 1.02 | 1.04 | 2.81 | 2.61 | 2.02 |
| 4.15 | 0.97 | 1.09 | 1.06 | 3.05 | 2.58 | 2.01 |
| 4.25 | 0.96 | 1.19 | 1.14 | 2.62 | 2.13 | 1.84 |
| 4.35 | 0.92 | 1.26 | 1.23 | 1.81 | 1.54 | 1.53 |
| 4.45 | 0.88 | 1.32 | 1.27 | 1.32 | 1.19 | 1.29 |
| 4.55 | 0.84 | 1.39 | 1.31 | 0.89 | 0.93 | 0.96 |
| 4.65 | 0.85 | 1.38 | 1.31 | 0.65 | 0.77 | 0.98 |
| 4.75 | 0.87 | 1.35 | 1.26 | 0.58 | 0.69 | 0.84 |
| 4.85 | 0.89 | 1.30 | 1.21 | 0.55 | 0.69 | 0.93 |
| 4.95 | 0.95 | 1.20 | 1.14 | 0.59 | 0.67 | 0.88 |
| 5.05 | 1.00 | 1.12 | 1.05 | 0.66 | 0.71 | 0.96 |
| 5.15 | 1.05 | 1.03 | 1.01 | 0.66 | 0.79 | 0.94 |
| 5.25 | 1.06 | 0.97 | 0.99 | 0.73 | 0.83 | 0.96 |
| 5.35 | 1.09 | 0.90 | 0.94 | 0.77 | 0.81 | 0.93 |
| 5.45 | 1.09 | 0.89 | 0.91 | 0.82 | 0.82 | 1.03 |
| 5.55 | 1.10 | 0.88 | 0.91 | 0.90 | 0.85 | 0.95 |
| 5.65 | 1.09 | 0.91 | 0.92 | 0.93 | 0.85 | 0.98 |
| 5.75 | 1.07 | 0.92 | 0.94 | 1.00 | 0.89 | 1.09 |
| 5.85 | 1.07 | 0.95 | 0.98 | 0.97 | 0.88 | 1.07 |
| 5.95 | 1.04 | 0.98 | 1.00 | 0.99 | 0.91 | 1.02 |

At 1480 K:

| r (Å) | F–F | F–Yb | F–Tl | Yb–Yb | Yb–Tl | Tl–Tl |
| --- | --- | --- | --- | --- | --- | --- |
| 1.75 | 0 | 0 | 0.01 | 0 | 0 | 0 |
| 1.85 | 0 | 0.18 | 0.37 | 0 | 0 | 0 |
| 1.95 | 0 | 1.68 | 2.36 | 0 | 0 | 0 |
| 2.05 | 0.03 | 4.70 | 4.85 | 0 | 0 | 0 |
| 2.15 | 0.11 | 5.77 | 4.69 | 0 | 0 | 0 |
| 2.25 | 0.37 | 4.52 | 3.30 | 0 | 0 | 0 |
| 2.35 | 0.78 | 2.72 | 2.05 | 0 | 0 | 0 |
| 2.45 | 1.22 | 1.57 | 1.19 | 0 | 0 | 0 |
| 2.55 | 1.62 | 0.91 | 0.81 | 0 | 0 | 0 |
| 2.65 | 1.81 | 0.59 | 0.62 | 0 | 0 | 0 |
| 2.75 | 1.83 | 0.45 | 0.48 | 0 | 0 | 0 |
| 2.85 | 1.80 | 0.33 | 0.42 | 0 | 0 | 0 |
| 2.95 | 1.66 | 0.30 | 0.42 | 0 | 0 | 0 |
| 3.05 | 1.50 | 0.28 | 0.44 | 0 | 0.01 | 0.05 |
| 3.15 | 1.34 | 0.29 | 0.42 | 0.03 | 0.07 | 0.02 |
| 3.25 | 1.20 | 0.32 | 0.45 | 0.10 | 0.20 | 0.21 |
| 3.35 | 1.06 | 0.35 | 0.51 | 0.30 | 0.37 | 0.36 |
| 3.45 | 0.99 | 0.42 | 0.53 | 0.52 | 0.79 | 0.62 |
| 3.55 | 0.90 | 0.49 | 0.60 | 1.01 | 1.14 | 0.79 |
| 3.65 | 0.87 | 0.56 | 0.63 | 1.43 | 1.40 | 1.20 |
| 3.75 | 0.84 | 0.67 | 0.74 | 1.64 | 1.83 | 1.29 |
| 3.85 | 0.85 | 0.77 | 0.81 | 1.89 | 2.07 | 1.51 |
| 3.95 | 0.90 | 0.87 | 0.92 | 2.47 | 2.36 | 1.76 |
| 4.05 | 0.92 | 0.96 | 0.97 | 2.68 | 2.46 | 1.85 |
| 4.15 | 0.95 | 1.06 | 1.04 | 2.58 | 2.51 | 1.84 |
| 4.25 | 0.94 | 1.14 | 1.13 | 2.41 | 2.12 | 1.68 |
| 4.35 | 0.90 | 1.23 | 1.18 | 1.80 | 1.75 | 1.53 |
| 4.45 | 0.87 | 1.28 | 1.21 | 1.26 | 1.40 | 1.21 |
| 4.55 | 0.85 | 1.29 | 1.27 | 0.83 | 1.05 | 0.94 |
| 4.65 | 0.86 | 1.32 | 1.26 | 0.74 | 0.91 | 1.12 |
| 4.75 | 0.89 | 1.28 | 1.23 | 0.67 | 0.83 | 0.91 |
| 4.85 | 0.91 | 1.27 | 1.18 | 0.53 | 0.76 | 0.98 |
| 4.95 | 0.95 | 1.22 | 1.14 | 0.59 | 0.81 | 0.82 |
| 5.05 | 0.98 | 1.14 | 1.07 | 0.60 | 0.79 | 0.80 |
| 5.15 | 1.01 | 1.06 | 1.02 | 0.67 | 0.79 | 0.86 |
| 5.25 | 1.04 | 1.03 | 0.99 | 0.67 | 0.84 | 0.89 |
| 5.35 | 1.07 | 0.98 | 0.95 | 0.72 | 0.86 | 0.87 |
| 5.45 | 1.07 | 0.94 | 0.96 | 0.76 | 0.91 | 0.77 |
| 5.55 | 1.07 | 0.93 | 0.96 | 0.87 | 0.92 | 0.91 |
| 5.65 | 1.07 | 0.93 | 0.94 | 0.91 | 0.88 | 0.99 |
| 5.75 | 1.07 | 0.95 | 0.98 | 0.88 | 0.96 | 0.86 |
| 5.85 | 1.06 | 0.97 | 1.03 | 0.91 | 0.97 | 0.89 |
| 5.95 | 1.05 | 0.99 | 1.00 | 0.93 | 1.02 | 0.94 |

At 1660 K:

| r (Å) | F–F | F–Yb | F–Tl | Yb–Yb | Yb–Tl | Tl–Tl |
| --- | --- | --- | --- | --- | --- | --- |
| 1.75 | 0 | 0.01 | 0.02 | 0 | 0 | 0 |
| 1.85 | 0 | 0.28 | 0.45 | 0 | 0 | 0 |
| 1.95 | 0 | 2.00 | 2.55 | 0 | 0 | 0 |
| 2.05 | 0.03 | 4.71 | 4.65 | 0 | 0 | 0 |
| 2.15 | 0.14 | 5.51 | 4.67 | 0 | 0 | 0 |
| 2.25 | 0.43 | 4.40 | 3.23 | 0 | 0 | 0 |
| 2.35 | 0.79 | 2.72 | 2.00 | 0 | 0 | 0 |
| 2.45 | 1.24 | 1.62 | 1.24 | 0 | 0 | 0 |
| 2.55 | 1.60 | 0.96 | 0.83 | 0 | 0 | 0 |
| 2.65 | 1.73 | 0.65 | 0.60 | 0 | 0 | 0 |
| 2.75 | 1.79 | 0.45 | 0.55 | 0 | 0 | 0 |
| 2.85 | 1.76 | 0.36 | 0.44 | 0 | 0 | 0.02 |
| 2.95 | 1.62 | 0.35 | 0.41 | 0 | 0 | 0 |
| 3.05 | 1.47 | 0.30 | 0.45 | 0.01 | 0.02 | 0.02 |
| 3.15 | 1.35 | 0.32 | 0.45 | 0.05 | 0.08 | 0.06 |
| 3.25 | 1.21 | 0.32 | 0.46 | 0.16 | 0.20 | 0.29 |
| 3.35 | 1.07 | 0.37 | 0.51 | 0.37 | 0.54 | 0.40 |
| 3.45 | 1.00 | 0.45 | 0.55 | 0.64 | 0.75 | 0.71 |
| 3.55 | 0.94 | 0.50 | 0.56 | 1.08 | 1.14 | 0.79 |
| 3.65 | 0.90 | 0.58 | 0.65 | 1.42 | 1.53 | 1.08 |
| 3.75 | 0.87 | 0.65 | 0.73 | 1.64 | 1.71 | 1.57 |
| 3.85 | 0.87 | 0.74 | 0.78 | 1.97 | 2.01 | 1.49 |
| 3.95 | 0.89 | 0.85 | 0.88 | 2.20 | 2.29 | 1.49 |
| 4.05 | 0.92 | 0.94 | 0.95 | 2.36 | 2.19 | 1.75 |
| 4.15 | 0.95 | 1.04 | 1.07 | 2.59 | 2.40 | 1.58 |
| 4.25 | 0.94 | 1.10 | 1.10 | 2.37 | 2.07 | 1.50 |
| 4.35 | 0.91 | 1.18 | 1.15 | 1.79 | 1.69 | 1.32 |
| 4.45 | 0.87 | 1.27 | 1.21 | 1.26 | 1.40 | 1.19 |
| 4.55 | 0.86 | 1.27 | 1.22 | 1.05 | 1.08 | 1.06 |
| 4.65 | 0.85 | 1.28 | 1.21 | 0.79 | 0.95 | 0.94 |
| 4.75 | 0.89 | 1.28 | 1.25 | 0.67 | 0.83 | 0.99 |
| 4.85 | 0.90 | 1.24 | 1.19 | 0.62 | 0.88 | 0.75 |
| 4.95 | 0.94 | 1.21 | 1.13 | 0.57 | 0.80 | 0.86 |
| 5.05 | 0.98 | 1.14 | 1.09 | 0.65 | 0.78 | 0.84 |
| 5.15 | 1.01 | 1.09 | 1.06 | 0.66 | 0.87 | 0.86 |
| 5.25 | 1.03 | 1.04 | 1.03 | 0.68 | 0.84 | 0.91 |
| 5.35 | 1.05 | 1.01 | 0.98 | 0.72 | 0.84 | 0.85 |
| 5.45 | 1.06 | 0.96 | 0.99 | 0.80 | 0.82 | 0.93 |
| 5.55 | 1.06 | 0.94 | 0.97 | 0.79 | 0.92 | 0.97 |
| 5.65 | 1.06 | 0.93 | 0.98 | 0.82 | 0.89 | 0.99 |
| 5.75 | 1.07 | 0.94 | 0.97 | 0.88 | 0.98 | 1.02 |
| 5.85 | 1.06 | 0.96 | 0.99 | 0.94 | 1.02 | 0.96 |
| 5.95 | 1.04 | 0.99 | 0.98 | 0.97 | 0.95 | 1.03 |

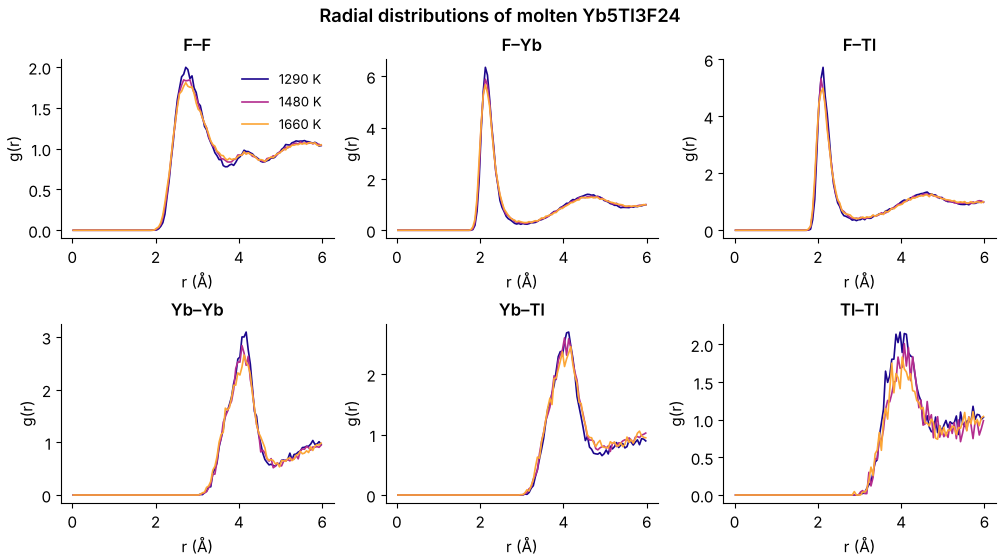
The radial distribution of each pair of elements in molten Yb5Tl3F24, at 1290, 1480 and 1660 K.

The number of neighbours is the integral of 4πr²ρ g(r) out to the minimum after the first peak, on the finer steps. A peak under 0.8 doesn't count, and a pair is left out unless g(r), smoothed, then falls to under 1 and under 0.6 of the peak within the range gathered.

| T (K) | Pair | Peak (Å) | Height | Minimum (Å) | Of the second round the first | Of the first round the second |
| --- | --- | --- | --- | --- | --- | --- |
| 1290 | F–F | 2.73 | 2.0 | 3.75 | 10.39 | 10.39 |
| 1480 | F–F | 2.83 | 1.8 | 3.80 | 10.32 | 10.32 |
| 1660 | F–F | 2.73 | 1.8 | 4.60 | 17.29 | 17.29 |
| 1290 | F–Yb | 2.12 | 6.3 | 3.10 | 1.50 | 7.18 |
| 1480 | F–Yb | 2.12 | 5.9 | 3.10 | 1.47 | 7.06 |
| 1660 | F–Yb | 2.12 | 5.7 | 3.10 | 1.46 | 6.99 |
| 1290 | F–Tl | 2.12 | 5.7 | 2.95 | 0.79 | 6.28 |
| 1480 | F–Tl | 2.08 | 5.3 | 2.90 | 0.75 | 6.01 |
| 1660 | F–Tl | 2.12 | 5.0 | 2.95 | 0.75 | 5.99 |
| 1290 | Yb–Yb | 4.17 | 3.1 | 4.85 | 4.91 | 4.91 |
| 1480 | Yb–Yb | 4.08 | 2.8 | 4.95 | 4.72 | 4.72 |
| 1660 | Yb–Yb | 4.12 | 2.7 | 5.00 | 4.70 | 4.70 |
| 1290 | Yb–Tl | 4.12 | 2.7 | 4.90 | 2.91 | 4.85 |
| 1480 | Yb–Tl | 4.03 | 2.6 | 4.90 | 2.92 | 4.86 |
| 1660 | Yb–Tl | 4.17 | 2.5 | 5.05 | 3.02 | 5.04 |
| 1290 | Tl–Tl | 3.98 | 2.2 | 4.80 | 2.63 | 2.63 |
| 1480 | Tl–Tl | 4.08 | 2.0 | 5.05 | 2.68 | 2.68 |
| 1660 | Tl–Tl | 4.03 | 1.8 | 4.90 | 2.27 | 2.27 |

## Diffusion

The mean squared displacement of F, in Å²:

| Time (ps) | 1290 K | 1480 K | 1660 K |
| --- | --- | --- | --- |
| 0.1 | 0.43 | 0.55 | 0.63 |
| 0.2 | 0.65 | 0.89 | 1.05 |
| 0.3 | 0.81 | 1.16 | 1.41 |
| 0.4 | 0.96 | 1.42 | 1.76 |
| 0.7 | 1.33 | 2.13 | 2.74 |
| 1.2 | 1.85 | 3.20 | 4.30 |
| 1.9 | 2.55 | 4.68 | 6.45 |
| 3.1 | 3.66 | 7.17 | 10.06 |
| 5.0 | 5.41 | 11.10 | 15.68 |
| 7.5 | 7.68 | 16.33 | 22.93 |
| 10.0 | 9.97 | 21.56 | 30.10 |
| 12.5 | 12.26 | 26.85 | 37.39 |
| 15.0 | 14.60 | 32.11 | 45.04 |
| 17.5 | 16.94 | 36.98 | 52.95 |
| 20.0 | 18.99 | 42.35 | 61.92 |

The mean squared displacement of Yb, in Å²:

| Time (ps) | 1290 K | 1480 K | 1660 K |
| --- | --- | --- | --- |
| 0.1 | 0.11 | 0.14 | 0.16 |
| 0.2 | 0.25 | 0.32 | 0.37 |
| 0.3 | 0.35 | 0.47 | 0.55 |
| 0.4 | 0.43 | 0.60 | 0.72 |
| 0.7 | 0.60 | 0.93 | 1.18 |
| 1.2 | 0.82 | 1.39 | 1.85 |
| 1.9 | 1.13 | 2.01 | 2.76 |
| 3.1 | 1.54 | 3.11 | 4.31 |
| 5.0 | 2.19 | 4.88 | 6.76 |
| 7.5 | 3.08 | 7.34 | 9.99 |
| 10.0 | 3.95 | 9.84 | 13.26 |
| 12.5 | 4.79 | 12.53 | 16.37 |
| 15.0 | 5.68 | 15.22 | 19.59 |
| 17.5 | 6.58 | 17.98 | 22.19 |
| 20.0 | 7.43 | 21.04 | 25.11 |

The mean squared displacement of Tl, in Å²:

| Time (ps) | 1290 K | 1480 K | 1660 K |
| --- | --- | --- | --- |
| 0.1 | 0.11 | 0.14 | 0.15 |
| 0.2 | 0.29 | 0.36 | 0.42 |
| 0.3 | 0.44 | 0.57 | 0.67 |
| 0.4 | 0.56 | 0.76 | 0.90 |
| 0.7 | 0.78 | 1.22 | 1.48 |
| 1.2 | 1.02 | 1.83 | 2.30 |
| 1.9 | 1.37 | 2.63 | 3.37 |
| 3.1 | 1.91 | 3.97 | 5.05 |
| 5.0 | 2.82 | 6.12 | 7.61 |
| 7.5 | 4.01 | 8.94 | 10.46 |
| 10.0 | 5.25 | 11.87 | 13.33 |
| 12.5 | 6.42 | 15.09 | 16.24 |
| 15.0 | 7.67 | 18.33 | 19.48 |
| 17.5 | 8.34 | 21.58 | 22.49 |
| 20.0 | 10.02 | 26.10 | 25.88 |

D is a sixth of the slope between a tenth and four tenths of the run, with an error from resampling the atoms. The table has it in 10⁻⁵ cm²/s, which is a tenth of an Å²/ps.

| Element | 1290 K | 1480 K | 1660 K |
| --- | --- | --- | --- |
| F | 1.52 ± 0.08 | 3.47 ± 0.16 | 5.09 ± 0.23 |
| Yb | 0.58 ± 0.06 | 1.79 ± 0.14 | 2.04 ± 0.18 |
| Tl | 0.78 ± 0.11 | 2.18 ± 0.28 | 2.02 ± 0.25 |

## Ionic conductivity

If the ions moved independently with their nominal charges, σ would be Σ N q² D / (V kT), which is 16.02 S/cm when q is in e, D in Å²/ps, V in Å³ and kT in eV. At 1290 K that is 16.02 × (192 × 1² × 0.1521 + 40 × 3² × 0.0582 + 24 × 3² × 0.0778)/(4010 × 0.1112) = 2.41 S/cm. Ions that are bound in a complex move together and carry less. So the second value uses the growth of the squared total dipole, Σ q r, between 1 and 3 ps, in the place of 6 t Σ N q² D. Its error is from five blocks.

| T (K) | Independent (S/cm) | Dipole's growth over 6 t V (e²/Å ps) | Together (S/cm) |
| --- | --- | --- | --- |
| 1290 | 2.41 ± 0.13 | 1.11e-2 ± 2.36e-3 | 1.60 ± 0.34 |
| 1480 | 5.36 ± 0.26 | 2.35e-2 ± 7.49e-3 | 2.95 ± 0.94 |
| 1660 | 5.63 ± 0.25 | 2.69e-2 ± 5.83e-3 | 3.01 ± 0.65 |

## Viscosity

The viscosity is V/kT times the integral of a shear stress's correlation with itself. Five independent shear stresses were followed, each in two halves of the run, and the error is the standard error of those ten. The table has the integral in mPa s against its upper limit.

| Limit (ps) | 1290 K | 1480 K | 1660 K |
| --- | --- | --- | --- |
| 0.2 | 3.72 ± 0.27 | 2.30 ± 0.16 | 2.16 ± 0.13 |
| 0.4 | 5.28 ± 0.52 | 2.62 ± 0.31 | 2.48 ± 0.20 |
| 0.6 | 6.64 ± 0.72 | 3.10 ± 0.39 | 2.59 ± 0.24 |
| 0.8 | 7.69 ± 0.94 | 3.17 ± 0.43 | 2.61 ± 0.25 |
| 1.0 | 8.51 ± 1.23 | 3.18 ± 0.46 | 2.63 ± 0.24 |
| 1.2 | 9.20 ± 1.40 | 3.37 ± 0.51 | 2.67 ± 0.23 |
| 1.4 | 9.83 ± 1.52 | 3.42 ± 0.56 | 2.72 ± 0.30 |
| 1.6 | 10.34 ± 1.66 | 3.54 ± 0.64 | 2.78 ± 0.34 |
| 1.8 | 10.84 ± 1.81 | 3.73 ± 0.67 | 2.94 ± 0.39 |
| 2.0 | 11.34 ± 1.95 | 3.66 ± 0.66 | 2.94 ± 0.43 |
| 2.2 | 11.73 ± 2.05 | 3.53 ± 0.77 | 2.91 ± 0.43 |
| 2.4 | 12.22 ± 2.17 | 3.32 ± 0.80 | 2.84 ± 0.43 |
| 2.6 | 12.57 ± 2.23 | 3.19 ± 0.80 | 2.76 ± 0.47 |
| 2.8 | 12.79 ± 2.33 | 3.31 ± 0.82 | 2.53 ± 0.50 |
| 3.0 | 12.83 ± 2.42 | 3.27 ± 0.86 | 2.51 ± 0.54 |
| 3.2 | 12.83 ± 2.49 | 3.25 ± 0.85 | 2.64 ± 0.56 |
| 3.4 | 12.67 ± 2.58 | 3.29 ± 0.80 | 2.55 ± 0.59 |
| 3.6 | 12.36 ± 2.64 | 3.22 ± 0.78 | 2.43 ± 0.63 |
| 3.8 | 12.12 ± 2.66 | 3.33 ± 0.83 | 2.19 ± 0.66 |
| 4.0 | 11.72 ± 2.69 | 3.19 ± 0.83 | 2.14 ± 0.67 |

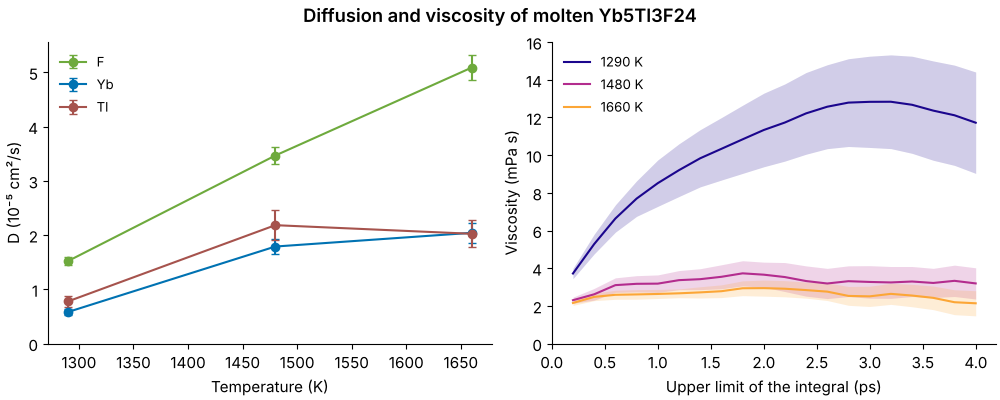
Each element's diffusion coefficient in molten Yb5Tl3F24 against temperature (left), and the Green–Kubo integral of its shear stress with its standard error (right). Its noise grows with the limit, so a viscosity is read from the first stretch that rises by under 15%, if there is one, and leaves out any later drift.

Noise grows with the limit, so the value taken is the mean over the first stretch, from 0.6, 1, 1.4 or 2 ps to twice that, in which the integral rises by under 15%. Half that stretch's change is added to its error in quadrature. Failing such a stretch the last is used, and gives only a lower limit if the rise is larger than the error. At 1290 K it is 12.29 ± 2.39 mPa s, from 2 to 4 ps. At 1480 K it is 3.21 ± 0.47 mPa s, from 0.6 to 1.2 ps. At 1660 K it is 2.62 ± 0.25 mPa s, from 0.6 to 1.2 ps.

In the runs of the melt the potential warned, for 49% of the configurations, that its answers are less reliable.
